# Powder patterns and thermal motion: Si3SnHgSe9, polymorph S58

DFT here is VASP in r²SCAN+rVV10.

The nominal charges in Si3SnHgSe9 are Si +4, Sn +4, Hg +2 and Se -2.

The phonons here are calculated in the learned interatomic potential that was used for the structure search.

A powder pattern is how a laboratory would recognise the phase. The lines' places follow from the cell by Bragg's law, λ = 2d sin θ, and their strengths from the structure factor F = Σ f·exp(−2π² g·U·g)·exp(2πi g·r), summed over the atoms. Here g is the reciprocal vector of length 1/d, r an atom's place, U its tensor of mean square displacements, and f its scattering strength. For X-rays f starts at the atomic number and falls with sin θ/λ, and for neutrons it's a fixed length, which doesn't grow with the atomic number. Both come from standard tables for neutral, natural atoms. The wavelength is set to λ = 1.5406 Å (copper Kα₁) throughout.

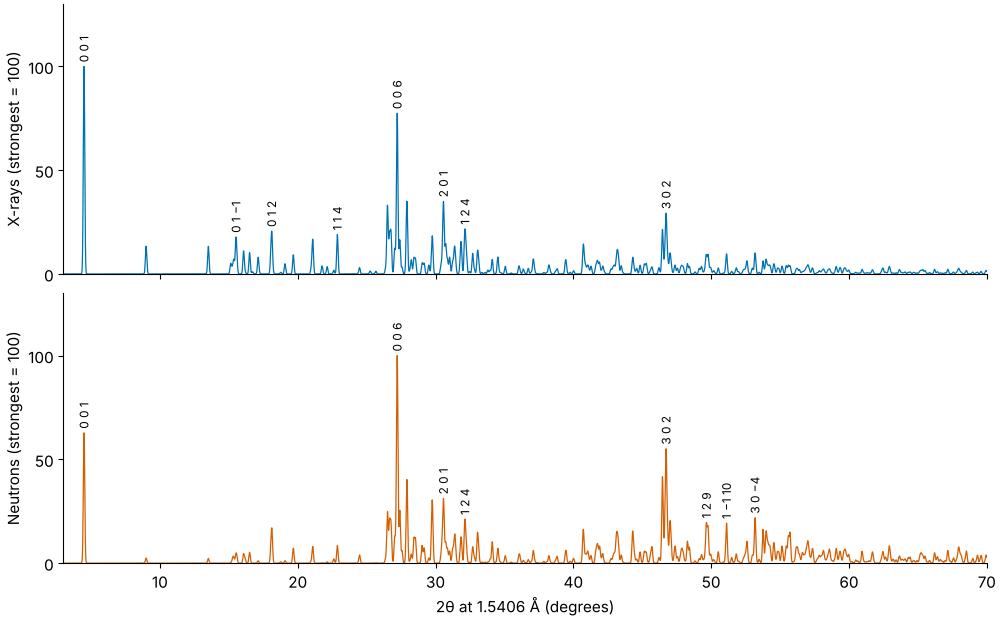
The calculated powder pattern of S58, for X-rays (top) and neutrons (bottom). Lines are given a full width of 0.12°, and some strong peaks are labelled, in the conventional cell of S58, by the reflection that adds the most at their top.

## Polymorph S58

DFT's static cell, in P1, has a = 6.702, b = 6.725 and c = 19.672 Å, with α = 89.9°, β = 83.1° and γ = 60.3°. The thermal strain comes from the learned potential's phonons in twelve strained cells. To first order it is the elastic compliance times Σ E·γ/V, where E is a mode's energy with its zero-point part, γ its Grüneisen tensor and V the volume. At 300 K that gives 0.37%, 0.41% and 0.70% along a, b and c. The cell then has a = 6.727, b = 6.753 and c = 19.810 Å, with α = 89.9°, β = 83.4° and γ = 60.2°, which is 1.5% larger in volume. The fractional coordinates are left as DFT's.

### Thermal motion

An atom of mass m has U = Σ E·e·e*/(m·ω²), averaged over the mesh's wave vectors and summed over the branches, where E is a mode's energy with its zero-point part and e the atom's part of its eigenvector. These come from the learned potential's harmonic phonons, on a mesh of 12×12×4. A finite mesh misses a little of the longest waves' motion. At 300 K the distinct sites have the following, in Å², with B = 8π²U for the mean.

| Element and Wyckoff letter | x | y | z | Least U | Middle | Greatest | Mean U | B |
| --- | --- | --- | --- | --- | --- | --- | --- | --- |
| Si a | 0.3683 | 0.1656 | 0.0282 | 0.0103 | 0.0140 | 0.0159 | 0.0134 | 1.06 |
| Si a | 0.8206 | 0.2878 | 0.4429 | 0.0113 | 0.0128 | 0.0161 | 0.0134 | 1.06 |
| Si a | 0.2851 | 0.9033 | 0.1800 | 0.0112 | 0.0130 | 0.0162 | 0.0135 | 1.06 |
| Si a | 0.0485 | 0.0250 | 0.5940 | 0.0106 | 0.0134 | 0.0162 | 0.0134 | 1.06 |
| Si a | 0.0435 | 0.4655 | 0.9319 | 0.0099 | 0.0123 | 0.0140 | 0.0121 | 0.95 |
| Si a | 0.3584 | 0.0383 | 0.6882 | 0.0100 | 0.0128 | 0.0145 | 0.0124 | 0.98 |
| Se a | 0.1602 | 0.2704 | 0.3980 | 0.0123 | 0.0145 | 0.0287 | 0.0185 | 1.46 |
| Se a | 0.5357 | 0.5967 | 0.3982 | 0.0109 | 0.0159 | 0.0304 | 0.0190 | 1.50 |
| Se a | 0.8377 | 0.9734 | 0.3926 | 0.0120 | 0.0150 | 0.0319 | 0.0197 | 1.55 |
| Se a | 0.3560 | 0.8457 | 0.0628 | 0.0133 | 0.0153 | 0.0268 | 0.0185 | 1.46 |
| Se a | 0.6875 | 0.1808 | 0.0481 | 0.0130 | 0.0156 | 0.0346 | 0.0211 | 1.66 |
| Se a | 0.0248 | 0.5015 | 0.0495 | 0.0124 | 0.0142 | 0.0315 | 0.0194 | 1.53 |
| Se a | 0.2444 | 0.6090 | 0.2237 | 0.0115 | 0.0150 | 0.0278 | 0.0181 | 1.43 |
| Se a | 0.5665 | 0.9101 | 0.2331 | 0.0121 | 0.0148 | 0.0275 | 0.0181 | 1.43 |
| Se a | 0.9573 | 0.2366 | 0.2221 | 0.0120 | 0.0139 | 0.0247 | 0.0169 | 1.33 |
| Se a | 0.0088 | 0.7910 | 0.8861 | 0.0101 | 0.0123 | 0.0176 | 0.0133 | 1.05 |
| Se a | 0.8096 | 0.3655 | 0.8899 | 0.0110 | 0.0145 | 0.0306 | 0.0187 | 1.48 |
| Se a | 0.4107 | 0.1401 | 0.9095 | 0.0107 | 0.0116 | 0.0152 | 0.0125 | 0.99 |
| Se a | 0.0602 | 0.6840 | 0.5774 | 0.0129 | 0.0157 | 0.0328 | 0.0205 | 1.62 |
| Se a | 0.3911 | 0.0207 | 0.5698 | 0.0125 | 0.0150 | 0.0295 | 0.0190 | 1.50 |
| Se a | 0.7386 | 0.3400 | 0.5592 | 0.0123 | 0.0153 | 0.0263 | 0.0180 | 1.42 |
| Se a | 0.4008 | 0.3113 | 0.7361 | 0.0102 | 0.0143 | 0.0327 | 0.0191 | 1.51 |
| Se a | 0.9909 | 0.0794 | 0.7116 | 0.0112 | 0.0124 | 0.0144 | 0.0127 | 1.00 |
| Se a | 0.5982 | 0.6945 | 0.7284 | 0.0110 | 0.0148 | 0.0227 | 0.0162 | 1.28 |
| Sn a | 0.6159 | 0.2315 | 0.1776 | 0.0117 | 0.0138 | 0.0167 | 0.0141 | 1.11 |
| Sn a | 0.1459 | 0.6293 | 0.4472 | 0.0120 | 0.0149 | 0.0173 | 0.0147 | 1.16 |
| Hg a | 0.9842 | 0.6530 | 0.7532 | 0.0146 | 0.0325 | 0.0459 | 0.0310 | 2.45 |
| Hg a | 0.4282 | 0.7203 | 0.8692 | 0.0141 | 0.0308 | 0.0473 | 0.0307 | 2.42 |

| T (K) | Mean U of Si | Mean U of Se | Mean U of Sn | Mean U of Hg |
| --- | --- | --- | --- | --- |
| 0 | 0.0025 | 0.0023 | 0.0017 | 0.0022 |
| 100 | 0.0052 | 0.0063 | 0.0051 | 0.0105 |
| 200 | 0.0090 | 0.0120 | 0.0097 | 0.0206 |
| 300 | 0.0130 | 0.0177 | 0.0144 | 0.0309 |
| 400 | 0.0171 | 0.0235 | 0.0191 | 0.0411 |
| 600 | 0.0254 | 0.0352 | 0.0286 | 0.0616 |
| 900 | 0.0379 | 0.0527 | 0.0429 | 0.0924 |

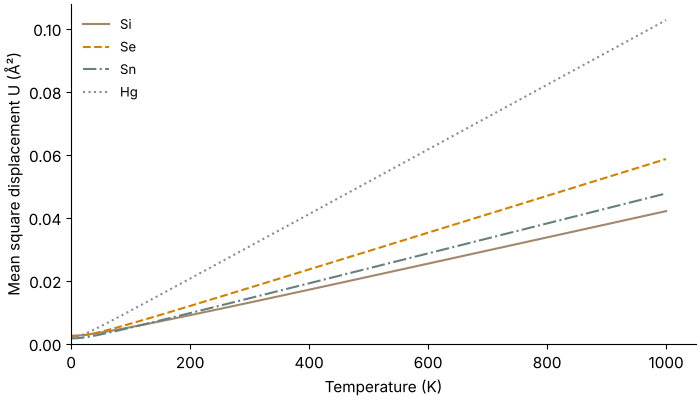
The harmonic mean square displacement along one direction in S58, averaged over directions and over each element's atoms. What remains at 0 K is zero-point motion.

### The strongest X-ray line, worked through

For 0 0 1, d = 19.6396 Å, so 2θ = 4.50° and sin θ/λ = 0.0255 per Å. Each element's sum is over its atoms in the calculated cell of 28, and holds their phases and thermal factors.

| Element | f (electrons) | Sum, real part | Imaginary part |
| --- | --- | --- | --- |
| Si | 13.84 | 0.175 | −0.465 |
| Se | 33.80 | 0.075 | −0.272 |
| Sn | 49.71 | −0.506 | 1.223 |
| Hg | 79.68 | 0.699 | −1.729 |

Adding f times each sum gives |F| = 99.2 electrons. The line's strength is |F|² times the number of equivalent reflections, 2, times the Lorentz and polarisation factor (1 + cos²2θ)/(sin²θ·cos θ) = 1297.1. Neutrons have the same form without the factor 1 + cos²2θ.

### Lines

From 2θ = 3.1° to 70°, 354 distinct reflections reach 1% of the strongest for X-rays or for neutrons. These are the 150 strongest. Reflections that overlap are listed apart.

| h k l | d (Å) | 2θ (°) | Equivalents | X-ray F (electrons) | X-ray strength (strongest = 100) | Neutron F (fm) | Neutron strength (strongest = 100) |
| --- | --- | --- | --- | --- | --- | --- | --- |
| 0 0 1 | 19.6396 | 4.50 | 2 | 99.2 | 100.0 | 19.7 | 67.7 |
| 0 0 2 | 9.8198 | 9.00 | 2 | 72.8 | 13.4 | 7.8 | 2.7 |
| 0 0 3 | 6.5465 | 13.51 | 2 | 109.4 | 13.3 | 11.2 | 2.4 |
| 0 1 0 | 5.8499 | 15.13 | 2 | 72.9 | 4.7 | 3.5 | 0.2 |
| 1 0 1 | 5.7613 | 15.37 | 2 | 84.4 | 6.1 | 12.4 | 2.3 |
| 0 1 −1 | 5.7075 | 15.51 | 2 | 134.0 | 15.0 | 16.2 | 3.9 |
| 1 1 1 | 5.6828 | 15.58 | 2 | 83.1 | 5.7 | 13.6 | 2.7 |
| 0 1 1 | 5.5107 | 16.07 | 2 | 118.4 | 10.9 | 18.2 | 4.6 |
| 1 0 −1 | 5.3658 | 16.51 | 2 | 118.1 | 10.3 | 20.7 | 5.6 |
| 0 1 −2 | 5.1737 | 17.13 | 2 | 101.8 | 7.1 | 9.9 | 1.2 |
| 0 0 4 | 4.9099 | 18.05 | 2 | 117.2 | 8.4 | 23.4 | 6.0 |
| 0 1 2 | 4.8898 | 18.13 | 2 | 167.8 | 17.1 | 38.3 | 16.0 |
| 1 0 3 | 4.6493 | 19.07 | 2 | 94.7 | 4.9 | 11.3 | 1.3 |
| 0 1 −3 | 4.5081 | 19.68 | 2 | 127.9 | 8.4 | 26.9 | 6.7 |
| 1 1 −3 | 4.2088 | 21.09 | 2 | 191.8 | 16.4 | 32.4 | 8.5 |
| 1 0 −3 | 4.0798 | 21.77 | 2 | 96.0 | 3.8 | 4.9 | 0.2 |
| 1 0 4 | 4.0126 | 22.14 | 2 | 93.6 | 3.5 | 9.5 | 0.7 |
| 0 1 −4 | 3.8855 | 22.87 | 2 | 102.5 | 3.9 | 21.8 | 3.3 |
| 1 1 4 | 3.8838 | 22.88 | 2 | 200.6 | 15.1 | 29.2 | 5.9 |
| 1 1 −4 | 3.6325 | 24.49 | 2 | 96.9 | 3.1 | 26.4 | 4.2 |
| 1 −1 0 | 3.3604 | 26.50 | 2 | 216.4 | 12.9 | 46.5 | 11.3 |
| 2 1 1 | 3.3582 | 26.52 | 2 | 248.8 | 17.0 | 52.4 | 14.3 |
| 2 1 0 | 3.3413 | 26.66 | 2 | 253.6 | 17.5 | 62.4 | 20.2 |
| 1 2 1 | 3.3288 | 26.76 | 2 | 219.2 | 13.0 | 52.8 | 14.3 |
| 1 2 −1 | 3.3262 | 26.78 | 2 | 155.7 | 6.5 | 33.9 | 5.9 |
| 1 −1 2 | 3.2953 | 27.04 | 2 | 212.7 | 12.0 | 51.4 | 13.3 |
| 2 1 2 | 3.2798 | 27.17 | 2 | 174.2 | 7.9 | 52.3 | 13.6 |
| 0 0 6 | 3.2733 | 27.22 | 2 | 528.6 | 72.8 | 141.9 | 100.0 |
| −1 1 1 | 3.2518 | 27.41 | 2 | 252.4 | 16.4 | 74.6 | 27.3 |
| 2 1 −1 | 3.2334 | 27.56 | 2 | 113.2 | 3.2 | 36.4 | 6.4 |
| 1 2 2 | 3.1951 | 27.90 | 2 | 278.7 | 19.2 | 67.3 | 21.4 |
| 1 2 −2 | 3.1906 | 27.94 | 2 | 275.6 | 18.7 | 73.7 | 25.7 |
| 1 1 −5 | 3.1574 | 28.24 | 2 | 165.9 | 6.6 | 31.5 | 4.6 |
| 1 −1 3 | 3.1367 | 28.43 | 2 | 176.3 | 7.4 | 52.0 | 12.4 |
| 2 1 3 | 3.1244 | 28.55 | 2 | 170.8 | 6.9 | 51.3 | 12.0 |
| −1 1 2 | 3.0749 | 29.02 | 2 | 125.9 | 3.6 | 43.4 | 8.3 |
| 2 1 −2 | 3.0583 | 29.18 | 2 | 146.8 | 4.8 | 42.0 | 7.7 |
| 1 0 6 | 3.0240 | 29.52 | 2 | 140.1 | 4.3 | 25.0 | 2.7 |
| 1 2 3 | 3.0036 | 29.72 | 2 | 179.6 | 7.0 | 60.6 | 15.4 |
| 1 2 −3 | 2.9979 | 29.78 | 2 | 255.7 | 14.1 | 73.9 | 22.9 |
| 1 −1 4 | 2.9315 | 30.47 | 2 | 113.5 | 2.6 | 41.2 | 6.8 |
| 0 2 0 | 2.9250 | 30.54 | 2 | 230.9 | 10.9 | 42.7 | 7.3 |
| 2 1 4 | 2.9223 | 30.57 | 2 | 182.3 | 6.8 | 46.9 | 8.8 |
| 0 2 −1 | 2.9205 | 30.59 | 2 | 186.0 | 7.0 | 40.2 | 6.4 |
| 2 0 1 | 2.9194 | 30.60 | 2 | 262.6 | 14.0 | 58.3 | 13.5 |
| 2 2 0 | 2.9082 | 30.72 | 2 | 154.1 | 4.8 | 32.3 | 4.1 |
| 2 2 1 | 2.9055 | 30.75 | 2 | 218.6 | 9.6 | 41.3 | 6.7 |
| 2 0 0 | 2.8946 | 30.87 | 2 | 181.4 | 6.6 | 43.1 | 7.3 |
| 2 0 2 | 2.8807 | 31.02 | 2 | 202.3 | 8.1 | 40.2 | 6.3 |
| −1 1 3 | 2.8613 | 31.24 | 2 | 162.8 | 5.1 | 41.6 | 6.6 |
| 0 2 −2 | 2.8538 | 31.32 | 2 | 120.6 | 2.8 | 30.2 | 3.5 |
| 2 2 −1 | 2.8490 | 31.37 | 2 | 173.7 | 5.8 | 32.7 | 4.1 |
| 2 1 −3 | 2.8470 | 31.40 | 2 | 165.1 | 5.2 | 46.1 | 8.1 |
| 2 2 2 | 2.8414 | 31.46 | 2 | 143.4 | 3.9 | 35.7 | 4.8 |
| 2 0 −1 | 2.8111 | 31.81 | 2 | 201.3 | 7.6 | 41.2 | 6.3 |
| 0 0 7 | 2.8057 | 31.87 | 2 | 245.8 | 11.2 | 52.2 | 10.1 |
| 1 2 4 | 2.7850 | 32.11 | 2 | 285.0 | 14.9 | 68.9 | 17.2 |
| 1 2 −4 | 2.7790 | 32.18 | 2 | 202.4 | 7.5 | 47.9 | 8.3 |
| 1 1 −6 | 2.7734 | 32.25 | 2 | 193.8 | 6.8 | 37.4 | 5.1 |
| 0 2 −3 | 2.7367 | 32.70 | 2 | 221.9 | 8.7 | 47.9 | 8.1 |
| 2 2 3 | 2.7272 | 32.81 | 2 | 106.5 | 2.0 | 29.4 | 3.0 |
| 1 −1 5 | 2.7089 | 33.04 | 2 | 239.8 | 9.9 | 64.8 | 14.5 |
| 2 1 5 | 2.7023 | 33.12 | 2 | 118.0 | 2.4 | 32.3 | 3.6 |
| 2 1 −4 | 2.6261 | 34.11 | 2 | 208.6 | 7.0 | 58.5 | 11.1 |
| 1 1 7 | 2.5968 | 34.51 | 2 | 203.5 | 6.5 | 45.0 | 6.4 |
| 1 2 −5 | 2.5575 | 35.06 | 2 | 156.1 | 3.7 | 35.3 | 3.8 |
| −1 1 5 | 2.4220 | 37.09 | 2 | 219.3 | 6.4 | 44.8 | 5.6 |
| 1 2 6 | 2.3529 | 38.22 | 2 | 179.6 | 4.0 | 37.7 | 3.8 |
| 1 −1 7 | 2.2842 | 39.42 | 2 | 181.5 | 3.8 | 33.1 | 2.7 |
| 2 1 7 | 2.2811 | 39.47 | 2 | 188.5 | 4.1 | 43.9 | 4.8 |
| 2 1 −6 | 2.2149 | 40.70 | 2 | 251.1 | 6.9 | 64.7 | 9.9 |
| 0 1 8 | 2.2136 | 40.73 | 2 | 191.8 | 4.0 | 47.8 | 5.4 |
| 2 −1 1 | 2.2117 | 40.77 | 2 | 217.5 | 5.1 | 39.8 | 3.7 |
| 2 0 −5 | 2.1969 | 41.05 | 2 | 166.2 | 2.9 | 41.3 | 4.0 |
| 3 2 2 | 2.1851 | 41.28 | 2 | 175.2 | 3.2 | 36.2 | 3.0 |
| 2 −1 3 | 2.1630 | 41.72 | 2 | 180.0 | 3.3 | 46.1 | 4.8 |
| 1 2 7 | 2.1603 | 41.78 | 2 | 137.2 | 1.9 | 41.2 | 3.8 |
| 3 2 −1 | 2.1532 | 41.92 | 2 | 105.3 | 1.1 | 36.9 | 3.0 |
| 3 2 3 | 2.1431 | 42.13 | 2 | 132.1 | 1.8 | 41.4 | 3.8 |
| 2 −1 4 | 2.1028 | 42.98 | 2 | 178.6 | 3.1 | 44.4 | 4.2 |
| 2 1 8 | 2.0962 | 43.12 | 2 | 177.3 | 3.0 | 55.9 | 6.7 |
| 3 2 −2 | 2.0936 | 43.18 | 2 | 178.3 | 3.0 | 35.0 | 2.6 |
| 0 2 −7 | 2.0929 | 43.19 | 2 | 201.5 | 3.9 | 48.9 | 5.1 |
| 2 2 7 | 2.0912 | 43.23 | 2 | 155.0 | 2.3 | 42.4 | 3.8 |
| −1 1 7 | 2.0433 | 44.30 | 2 | 277.6 | 6.9 | 85.4 | 14.8 |
| 2 0 −6 | 2.0399 | 44.37 | 2 | 180.1 | 2.9 | 49.8 | 5.0 |
| 3 1 5 | 2.0198 | 44.84 | 2 | 210.5 | 3.9 | 52.6 | 5.5 |
| 2 0 8 | 2.0063 | 45.16 | 2 | 190.6 | 3.1 | 44.7 | 3.9 |
| 1 2 8 | 1.9878 | 45.60 | 2 | 139.6 | 1.6 | 47.2 | 4.3 |
| 1 2 −8 | 1.9834 | 45.71 | 2 | 196.4 | 3.2 | 64.8 | 8.1 |
| 0 3 −1 | 1.9528 | 46.46 | 2 | 486.2 | 19.1 | 148.5 | 41.2 |
| 0 3 0 | 1.9500 | 46.54 | 2 | 171.3 | 2.4 | 42.5 | 3.4 |
| 3 0 1 | 1.9455 | 46.65 | 2 | 304.4 | 7.4 | 90.6 | 15.3 |
| 3 3 1 | 1.9423 | 46.73 | 2 | 364.2 | 10.6 | 111.6 | 23.0 |
| 3 0 2 | 1.9423 | 46.73 | 2 | 375.9 | 11.3 | 113.2 | 23.7 |
| 3 3 0 | 1.9388 | 46.82 | 2 | 271.7 | 5.9 | 82.5 | 12.6 |
| 1 −1 9 | 1.9324 | 46.98 | 2 | 173.7 | 2.4 | 57.0 | 6.0 |
| 2 1 9 | 1.9311 | 47.02 | 2 | 235.6 | 4.4 | 75.2 | 10.4 |
| 3 0 0 | 1.9298 | 47.05 | 2 | 151.2 | 1.8 | 48.7 | 4.3 |
| 3 3 2 | 1.9271 | 47.12 | 2 | 162.0 | 2.1 | 43.7 | 3.5 |
| 3 3 −1 | 1.9168 | 47.39 | 2 | 170.9 | 2.3 | 58.2 | 6.1 |
| 0 1 −10 | 1.8989 | 47.86 | 2 | 194.6 | 2.9 | 55.6 | 5.5 |
| −1 1 8 | 1.8837 | 48.28 | 2 | 257.2 | 4.9 | 80.0 | 11.2 |
| 2 1 −8 | 1.8784 | 48.42 | 2 | 177.3 | 2.3 | 59.1 | 6.1 |
| 1 2 9 | 1.8347 | 49.65 | 2 | 317.2 | 7.0 | 103.2 | 17.8 |
| 1 2 −9 | 1.8308 | 49.76 | 2 | 311.6 | 6.7 | 96.4 | 15.5 |
| 3 0 5 | 1.8294 | 49.80 | 2 | 203.5 | 2.9 | 44.9 | 3.3 |
| 2 2 9 | 1.8052 | 50.52 | 2 | 160.5 | 1.7 | 46.0 | 3.4 |
| 1 −1 10 | 1.7856 | 51.11 | 2 | 280.8 | 5.1 | 89.1 | 12.6 |
| 2 1 10 | 1.7847 | 51.14 | 2 | 230.8 | 3.5 | 59.1 | 5.6 |
| 3 3 −4 | 1.7630 | 51.82 | 2 | 192.7 | 2.3 | 52.1 | 4.2 |
| 2 1 −9 | 1.7382 | 52.61 | 2 | 268.0 | 4.4 | 72.6 | 8.0 |
| 3 0 −4 | 1.7210 | 53.18 | 2 | 325.4 | 6.3 | 97.1 | 14.1 |
| 3 3 6 | 1.7200 | 53.21 | 2 | 234.9 | 3.3 | 75.4 | 8.5 |
| 0 3 5 | 1.7036 | 53.76 | 2 | 329.1 | 6.3 | 109.2 | 17.5 |
| 3 0 7 | 1.6971 | 53.99 | 2 | 290.3 | 4.8 | 86.6 | 10.9 |
| 1 2 −10 | 1.6959 | 54.03 | 2 | 129.4 | 1.0 | 46.8 | 3.2 |
| 3 3 −5 | 1.6936 | 54.11 | 2 | 241.6 | 3.3 | 77.8 | 8.8 |
| 2 −2 1 | 1.6903 | 54.22 | 2 | 213.7 | 2.6 | 62.4 | 5.6 |
| 2 −2 3 | 1.6735 | 54.81 | 2 | 205.1 | 2.3 | 59.0 | 4.9 |
| 4 2 0 | 1.6707 | 54.91 | 2 | 205.8 | 2.3 | 59.0 | 4.9 |
| 2 4 2 | 1.6644 | 55.14 | 2 | 143.7 | 1.1 | 50.1 | 3.5 |
| 1 −1 11 | 1.6560 | 55.44 | 2 | 168.0 | 1.5 | 48.2 | 3.2 |
| 2 1 11 | 1.6554 | 55.46 | 2 | 189.1 | 1.9 | 56.0 | 4.4 |
| 0 3 −7 | 1.6516 | 55.60 | 2 | 255.3 | 3.5 | 91.8 | 11.7 |
| 4 2 −1 | 1.6488 | 55.70 | 2 | 134.6 | 1.0 | 57.1 | 4.5 |
| 3 3 7 | 1.6481 | 55.73 | 2 | 199.4 | 2.1 | 73.9 | 7.6 |
| 0 0 12 | 1.6366 | 56.15 | 2 | 172.7 | 1.6 | 64.5 | 5.7 |
| 2 4 −3 | 1.6338 | 56.26 | 2 | 158.5 | 1.3 | 49.4 | 3.3 |
| 3 0 8 | 1.6239 | 56.63 | 2 | 111.2 | 0.6 | 55.3 | 4.1 |
| 2 1 −10 | 1.6143 | 57.00 | 2 | 212.8 | 2.3 | 68.5 | 6.3 |
| 1 4 1 | 1.6135 | 57.03 | 2 | 165.9 | 1.4 | 51.2 | 3.5 |
| 2 −2 5 | 1.6119 | 57.09 | 2 | 170.9 | 1.5 | 49.2 | 3.2 |
| 4 2 5 | 1.6050 | 57.36 | 2 | 164.7 | 1.4 | 58.8 | 4.6 |
| 1 4 2 | 1.5930 | 57.84 | 2 | 165.9 | 1.4 | 50.7 | 3.4 |
| −2 2 3 | 1.5850 | 58.16 | 2 | 157.2 | 1.2 | 50.4 | 3.3 |
| 3 0 −6 | 1.5746 | 58.57 | 2 | 141.9 | 1.0 | 49.2 | 3.1 |
| 2 −1 10 | 1.5625 | 59.08 | 2 | 192.0 | 1.7 | 53.9 | 3.7 |
| 3 4 −3 | 1.5565 | 59.32 | 2 | 163.8 | 1.2 | 49.3 | 3.1 |
| 3 3 −7 | 1.5468 | 59.74 | 2 | 206.0 | 1.9 | 66.8 | 5.5 |
| 1 4 −5 | 1.5190 | 60.94 | 2 | 168.8 | 1.2 | 53.1 | 3.4 |
| −2 2 5 | 1.4854 | 62.47 | 2 | 226.0 | 2.1 | 64.4 | 4.8 |
| 3 1 11 | 1.4756 | 62.94 | 2 | 147.7 | 0.9 | 57.8 | 3.8 |
| 2 4 −7 | 1.4450 | 64.43 | 2 | 156.1 | 0.9 | 52.4 | 3.1 |
| 2 −2 9 | 1.4104 | 66.21 | 2 | 176.0 | 1.1 | 54.2 | 3.1 |
| 2 4 8 | 1.3925 | 67.17 | 2 | 248.2 | 2.2 | 78.2 | 6.4 |
| 3 1 −10 | 1.3783 | 67.96 | 2 | 168.3 | 1.0 | 61.1 | 3.9 |
| 4 2 −7 | 1.3682 | 68.52 | 2 | 194.1 | 1.3 | 74.1 | 5.6 |
| 2 −2 10 | 1.3544 | 69.32 | 2 | 156.2 | 0.8 | 63.5 | 4.1 |
| 2 1 14 | 1.3498 | 69.60 | 2 | 158.4 | 0.8 | 56.5 | 3.2 |

## Limits

As a test, six supercells were drawn from the harmonic phonons' own distribution of displacements, with zero-point motion. This is the rms force that the harmonic constants miss in them, as a share of the whole, at the first of 100, 300 and 600 K where it passes 40%. The test's supercell is smaller than the phonons', and has harmonic constants of its own. A large share need not shift an element's mean frequency much.

| T (K) | All atoms of S58 | Si | Se | Sn | Hg |
| --- | --- | --- | --- | --- | --- |
| 300 | 24% | 21% | 24% | 21% | 44% |

Texture, absorption, anomalous scattering and diffuse scattering are left out. Neutrons are strongly absorbed by natural Hg, and that absorption is left out. With the force constants interpolated between the supercell's own wave vectors, S58 has imaginary modes down to 0.56i THz, which are left out of any sum that meets them. At q = (−1/8, −1/8, 1/8) in the conventional cell's reciprocal axes, interpolation gives 0.56i THz, and a supercell that holds that wave vector gives 0.34 THz. So that mode is an artefact of the interpolation. False softness tends to overstate the atoms' thermal motion, and makes other values that hang on the lowest modes less sure. For Hg in S58 44% of the rms force isn't harmonic at 300 K, so that element's motion is rough from there. No separate long-range electric term is added to the phonons, so the splitting of longitudinal from transverse optical modes is missing at Γ and rough near it.
